# Thermoelectric transport: K12Mg4Zn3Sn5F36, polymorph S73

The bands are VASP's, in r²SCAN, with a Hubbard U where the polymorph has one.

The nominal charges in K12Mg4Zn3Sn5F36 are K +1, Mg +2, Zn +2, Sn +2 and F -1.

## Thermoelectric transport in K12Mg4Zn3Sn5F36 (S73)

The values are those of state S73, which stands for the polymorph. The bands, and any rates of scattering, are those of the calculation of the carriers.

### From the bands alone

The Seebeck coefficient S is the mean entropy that a carrier takes with it, over its charge. It depends on how the time between collisions changes with energy, and not on its size, so with few carriers, all of one kind, the bands nearly settle it. Rigid bands are filled to each doping. Two simple models show how much it hangs on the scattering: one time for all carriers, and a rate in proportion to the density of states, as sound waves give. σ/τ is the conductivity for each second of that one time. A mean S is tr(σS)/tr σ, in which each direction counts by its conductivity, so off-diagonal terms can put it outside the three entries shown. The second model's rate can turn the sign of S, which is that model's doing and no prediction. Where heat excites about as many carriers as the doping gives, electrons and holes cancel in S, which then hangs on the gap and on the ratio of their times.

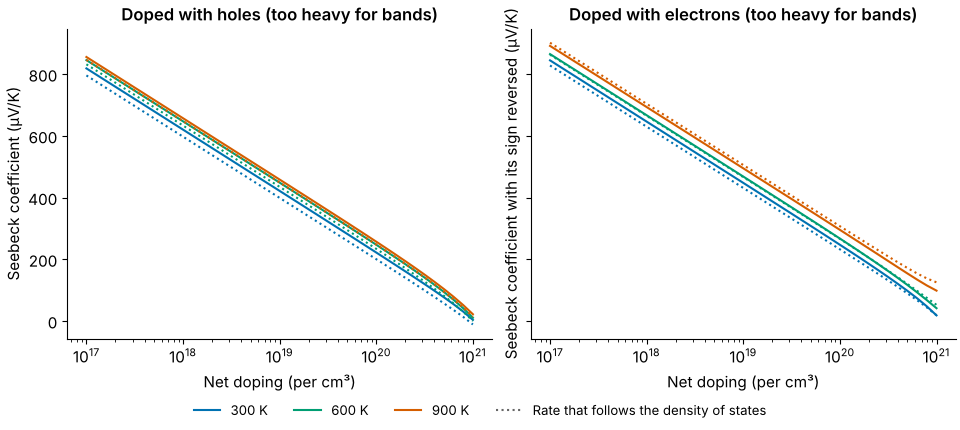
The Seebeck coefficient of K12Mg4Zn3Sn5F36 (S73) from its bands alone, for grains side by side. Solid lines give every carrier the same time between collisions, and dotted ones a rate of scattering in proportion to the density of states. Where the carriers are too heavy for bands, the values are only formal.

With holes, which are too heavy for band transport, so that these are formal values, BoltzTraP2's sums give the following, with S in μV/K:

| T (K) | Net doping per cm³ | Fermi level into the band (eV) | S xx | S yy | S zz | Mean S | Mean S in the second model | σ/τ (S/(m s)) |
| --- | --- | --- | --- | --- | --- | --- | --- | --- |
| 300 | 10¹⁷ | −0.199 | +831 | +763 | +802 | +818 | +796 | 7.51×10¹⁴ |
| 300 | 3×10¹⁷ | −0.170 | +736 | +668 | +707 | +724 | +701 | 2.25×10¹⁵ |
| 300 | 10¹⁸ | −0.139 | +633 | +565 | +603 | +620 | +597 | 7.51×10¹⁵ |
| 300 | 3×10¹⁸ | −0.111 | +538 | +470 | +508 | +525 | +503 | 2.25×10¹⁶ |
| 300 | 10¹⁹ | −0.079 | +434 | +366 | +405 | +421 | +399 | 7.47×10¹⁶ |
| 300 | 3×10¹⁹ | −0.050 | +339 | +272 | +309 | +327 | +304 | 2.22×10¹⁷ |
| 300 | 10²⁰ | −0.015 | +235 | +169 | +203 | +222 | +200 | 7.15×10¹⁷ |
| 300 | 3×10²⁰ | +0.023 | +139 | +80 | +103 | +124 | +104 | 1.92×10¹⁸ |
| 300 | 10²¹ | +0.088 | +19 | −5 | −30 | +4 | −11 | 3.73×10¹⁸ |
| 600 | 10¹⁷ | −0.442 | +856 | +825 | +829 | +845 | +832 | 4.60×10¹⁴ |
| 600 | 3×10¹⁷ | −0.385 | +761 | +732 | +735 | +751 | +737 | 1.38×10¹⁵ |
| 600 | 10¹⁸ | −0.323 | +657 | +633 | +631 | +647 | +633 | 4.60×10¹⁵ |
| 600 | 3×10¹⁸ | −0.266 | +562 | +540 | +536 | +552 | +539 | 1.38×10¹⁶ |
| 600 | 10¹⁹ | −0.204 | +458 | +436 | +432 | +448 | +435 | 4.58×10¹⁶ |
| 600 | 3×10¹⁹ | −0.146 | +363 | +342 | +337 | +353 | +339 | 1.36×10¹⁷ |
| 600 | 10²⁰ | −0.081 | +257 | +239 | +231 | +247 | +234 | 4.37×10¹⁷ |
| 600 | 3×10²⁰ | −0.015 | +156 | +149 | +128 | +146 | +133 | 1.17×10¹⁸ |
| 600 | 10²¹ | +0.082 | +20 | +88 | −9 | +10 | 0 | 2.35×10¹⁸ |
| 900 | 10¹⁷ | −0.696 | +862 | +1005 | +844 | +855 | +846 | 3.15×10¹⁴ |
| 900 | 3×10¹⁷ | −0.611 | +767 | +910 | +749 | +761 | +751 | 9.44×10¹⁴ |
| 900 | 10¹⁸ | −0.517 | +663 | +806 | +645 | +657 | +648 | 3.15×10¹⁵ |
| 900 | 3×10¹⁸ | −0.432 | +569 | +712 | +551 | +562 | +553 | 9.43×10¹⁵ |
| 900 | 10¹⁹ | −0.338 | +465 | +609 | +447 | +458 | +449 | 3.13×10¹⁶ |
| 900 | 3×10¹⁹ | −0.252 | +369 | +517 | +351 | +363 | +354 | 9.30×10¹⁶ |
| 900 | 10²⁰ | −0.156 | +263 | +423 | +245 | +257 | +248 | 2.99×10¹⁷ |
| 900 | 3×10²⁰ | −0.061 | +161 | +356 | +143 | +155 | +146 | 8.04×10¹⁷ |
| 900 | 10²¹ | +0.073 | +25 | +356 | +10 | +22 | +14 | 1.67×10¹⁸ |

With four different tenths of the k-points left out of the fit, the mean S at 300 K and 10¹⁹ holes per cm³ is +421.2, +421.3, +421.3 and +421.4.

With electrons, which are too heavy for band transport, so that these are formal values, BoltzTraP2's sums give the following, with S in μV/K:

| T (K) | Net doping per cm³ | Fermi level into the band (eV) | S xx | S yy | S zz | Mean S | Mean S in the second model | σ/τ (S/(m s)) |
| --- | --- | --- | --- | --- | --- | --- | --- | --- |
| 300 | 10¹⁷ | −0.214 | −854 | −845 | −819 | −844 | −828 | 4.15×10¹⁴ |
| 300 | 3×10¹⁷ | −0.186 | −759 | −750 | −725 | −750 | −733 | 1.24×10¹⁵ |
| 300 | 10¹⁸ | −0.154 | −655 | −647 | −621 | −646 | −629 | 4.15×10¹⁵ |
| 300 | 3×10¹⁸ | −0.126 | −561 | −552 | −527 | −551 | −535 | 1.24×10¹⁶ |
| 300 | 10¹⁹ | −0.095 | −457 | −448 | −423 | −447 | −431 | 4.13×10¹⁶ |
| 300 | 3×10¹⁹ | −0.066 | −361 | −353 | −328 | −352 | −336 | 1.23×10¹⁷ |
| 300 | 10²⁰ | −0.033 | −256 | −248 | −224 | −247 | −232 | 3.96×10¹⁷ |
| 300 | 3×10²⁰ | +0.001 | −154 | −148 | −129 | −147 | −136 | 1.07×10¹⁸ |
| 300 | 10²¹ | +0.054 | −21 | −19 | −15 | −18 | −19 | 2.27×10¹⁸ |
| 600 | 10¹⁷ | −0.466 | −871 | −862 | −893 | −865 | −863 | 2.38×10¹⁴ |
| 600 | 3×10¹⁷ | −0.409 | −776 | −768 | −801 | −770 | −768 | 7.14×10¹⁴ |
| 600 | 10¹⁸ | −0.347 | −673 | −664 | −697 | −667 | −665 | 2.38×10¹⁵ |
| 600 | 3×10¹⁸ | −0.290 | −578 | −569 | −603 | −572 | −570 | 7.13×10¹⁵ |
| 600 | 10¹⁹ | −0.227 | −474 | −465 | −499 | −468 | −466 | 2.37×10¹⁶ |
| 600 | 3×10¹⁹ | −0.170 | −379 | −370 | −405 | −373 | −371 | 7.05×10¹⁶ |
| 600 | 10²⁰ | −0.105 | −273 | −264 | −303 | −267 | −266 | 2.28×10¹⁷ |
| 600 | 3×10²⁰ | −0.042 | −173 | −163 | −214 | −167 | −168 | 6.21×10¹⁷ |
| 600 | 10²¹ | +0.048 | −50 | −30 | −153 | −41 | −52 | 1.37×10¹⁸ |
| 900 | 10¹⁷ | −0.724 | −903 | −877 | −1008 | −891 | −902 | 1.70×10¹⁴ |
| 900 | 3×10¹⁷ | −0.639 | −808 | −782 | −914 | −797 | −807 | 5.11×10¹⁴ |
| 900 | 10¹⁸ | −0.546 | −705 | −679 | −810 | −693 | −704 | 1.70×10¹⁵ |
| 900 | 3×10¹⁸ | −0.460 | −610 | −584 | −716 | −599 | −609 | 5.11×10¹⁵ |
| 900 | 10¹⁹ | −0.367 | −506 | −480 | −612 | −495 | −505 | 1.70×10¹⁶ |
| 900 | 3×10¹⁹ | −0.281 | −411 | −385 | −519 | −400 | −411 | 5.06×10¹⁶ |
| 900 | 10²⁰ | −0.185 | −307 | −279 | −418 | −295 | −307 | 1.64×10¹⁷ |
| 900 | 3×10²⁰ | −0.092 | −212 | −180 | −334 | −199 | −214 | 4.55×10¹⁷ |
| 900 | 10²¹ | +0.035 | −118 | −61 | −266 | −98 | −125 | 1.12×10¹⁸ |

With four different tenths of the k-points left out of the fit, the mean S at 300 K and 10¹⁹ electrons per cm³ is −447.9, −447.8, −447.2 and −446.6.

### Limits

The error bar on a Seebeck coefficient from the bands alone is its largest change when a tenth of the k-points is left out of the fit. That covers the sampling alone, and not the functional or the model. Spin–orbit coupling is left out of S73, though heavy elements make up much of a band edge in the run that relaxed the cell, so that side's mass is uncertain. No power factor is given for holes. The holes' conductivity mass is over 3 electron masses, so they would go only about an atomic spacing between collisions, and band transport doesn't describe them. No power factor is given for electrons. The electrons' conductivity mass is over 3 electron masses, so they would go only about an atomic spacing between collisions, and band transport doesn't describe them. The holes are so heavy that they may hop, and the Seebeck coefficient of a band then doesn't apply. The electrons are so heavy that they may hop, and the Seebeck coefficient of a band then doesn't apply. The bands are taken as rigid, and as they are at 0 K. Whether the crystal can be doped so far, or survives these temperatures, isn't decided here.
